# Photoelasticity: Be6Si2SeCl24, polymorph F2

The nominal charges in Be6Si2SeCl24 are Be +2, Si +4, Se +4 and Cl -1.

The state of this polymorph that was run is F2-1.

The modes are from r²SCAN+rVV10, and the response to a field from r²SCAN, in our DFT code.

A strain changes the refractive indices. The photoelastic tensor p is the slope of the inverse of ε∞ against the strain.

The relaxed cell was strained in each of the six ways, in both senses, with the atoms held at their fractional places. The stress in GPa, positive in tension, and the forces in eV/Å are from r²SCAN+rVV10 on a mesh of 5×3×2 k-points. ε∞ is from r²SCAN on a mesh of 3×2×2. Shears are engineering strains, and tensors are listed as xx, yy, zz, yz, xz and xy. Our DFT code returned:

```
strain xx +1%
stress 0.9389 0.2449 0.2508 0.0570 0.0722 -0.0641
ε∞ 2.737974 2.670893 2.774909 0.007194 -0.017212 0.071405
Be1 -0.04023 0.01836 -0.02937
Be2 0.04893 -0.00941 0.03011
Be3 -0.04537 0.01944 -0.03303
Be4 0.03779 -0.01358 0.02798
Be5 -0.04114 0.01718 -0.02710
Be6 0.04116 -0.01298 0.02923
Si1 0.18332 -0.07252 0.08325
Si2 0.18692 -0.07003 0.09267
Cl1 -0.02481 -0.03532 -0.00514
Cl2 0.02485 0.03094 0.00408
Cl3 0.17155 -0.04501 -0.00163
Cl4 -0.17965 0.04432 -0.00004
Cl5 0.13611 0.04823 -0.05795
Cl6 0.07302 -0.03816 -0.05811
Cl7 -0.06170 0.05723 0.01590
Cl8 0.01304 -0.01069 0.01560
Cl9 -0.02666 -0.03615 -0.00376
Cl10 0.02502 0.02153 0.00415
Cl11 0.17669 -0.04864 0.00378
Cl12 -0.16802 0.04686 -0.00079
Cl13 0.07145 0.06636 0.02542
Cl14 -0.09920 -0.03872 0.04979
Cl15 0.07899 -0.03730 -0.05483
Cl16 -0.05724 -0.02414 -0.04417
Cl17 -0.02579 -0.03527 -0.00405
Cl18 0.02556 0.03281 0.00420
Cl19 0.17121 -0.04763 0.00058
Cl20 -0.17088 0.04596 -0.00224
Cl21 0.07293 0.06801 0.02356
Cl22 0.01366 -0.01007 0.01611
Cl23 -0.34333 0.05504 -0.06575
Cl24 -0.34882 0.05306 -0.07643
Se1 0.08064 -0.03972 0.03797

strain xx -1%
stress -1.0063 -0.2586 -0.2672 -0.0599 -0.0831 0.0704
ε∞ 2.752617 2.697660 2.802160 0.008824 -0.015842 0.069686
Be1 0.05042 -0.02080 0.03189
Be2 -0.05878 0.01258 -0.03382
Be3 0.05551 -0.02210 0.03524
Be4 -0.04667 0.01685 -0.03137
Be5 0.05072 -0.01972 0.03085
Be6 -0.05033 0.01609 -0.03179
Si1 -0.21070 0.07868 -0.09113
Si2 -0.21629 0.07698 -0.10220
Cl1 0.02530 0.03614 0.00584
Cl2 -0.02560 -0.03189 -0.00503
Cl3 -0.18318 0.04777 -0.00175
Cl4 0.19131 -0.04669 0.00392
Cl5 -0.14474 -0.05271 0.06279
Cl6 -0.07360 0.03882 0.05857
Cl7 0.06128 -0.05581 -0.01687
Cl8 -0.01312 0.01022 -0.01451
Cl9 0.02685 0.03659 0.00528
Cl10 -0.02490 -0.02288 -0.00445
Cl11 -0.18757 0.05112 -0.00689
Cl12 0.17867 -0.04944 0.00439
Cl13 -0.07239 -0.06808 -0.02682
Cl14 0.10430 0.04090 -0.05409
Cl15 -0.07800 0.03815 0.05630
Cl16 0.05853 0.02618 0.04751
Cl17 0.02613 0.03587 0.00521
Cl18 -0.02649 -0.03336 -0.00500
Cl19 -0.18221 0.05026 -0.00434
Cl20 0.18179 -0.04884 0.00540
Cl21 -0.07376 -0.06896 -0.02422
Cl22 -0.01306 0.00945 -0.01581
Cl23 0.37215 -0.06094 0.07296
Cl24 0.37888 -0.05957 0.08383
Se1 -0.08046 0.03915 -0.03988

strain yy +1%
stress 0.2455 0.8072 0.3291 -0.0083 0.0067 0.1547
ε∞ 2.732029 2.676440 2.774884 0.008484 -0.016509 0.070608
Be1 0.03041 0.02107 0.02994
Be2 -0.03056 -0.01741 -0.02925
Be3 0.02903 0.02421 0.02841
Be4 -0.02848 -0.01901 -0.02800
Be5 0.02761 0.01990 0.02873
Be6 -0.02819 -0.01535 -0.02889
Si1 -0.10817 -0.08751 -0.09189
Si2 -0.10781 -0.08734 -0.10400
Cl1 -0.05517 -0.16605 0.02610
Cl2 0.05303 0.16225 -0.02438
Cl3 0.02663 -0.02449 -0.02304
Cl4 -0.02293 0.02209 0.02337
Cl5 0.03629 0.03176 -0.01697
Cl6 0.02476 -0.05263 -0.06436
Cl7 -0.06371 0.21489 0.01555
Cl8 0.00071 -0.13164 0.10732
Cl9 -0.05051 -0.16052 0.02726
Cl10 0.05518 0.14461 -0.02721
Cl11 0.02526 -0.03169 -0.02326
Cl12 -0.02774 0.02926 0.02414
Cl13 0.11044 0.26650 0.05998
Cl14 -0.03449 -0.04112 0.02373
Cl15 0.02298 -0.04897 -0.05690
Cl16 -0.02107 -0.02556 -0.04784
Cl17 -0.05331 -0.16199 0.02745
Cl18 0.05441 0.16354 -0.02528
Cl19 0.02567 -0.02794 -0.02213
Cl20 -0.02557 0.02651 0.02211
Cl21 0.11095 0.26401 0.05763
Cl22 0.00076 -0.13605 0.11065
Cl23 -0.02960 0.00572 -0.01208
Cl24 -0.02768 0.00478 -0.01198
Se1 0.08088 -0.16584 0.02508

strain yy -1%
stress -0.2580 -0.8560 -0.3506 0.0072 -0.0073 -0.1720
ε∞ 2.758389 2.692252 2.802244 0.007422 -0.016568 0.070566
Be1 -0.03340 -0.02482 -0.03371
Be2 0.03420 0.02219 0.03143
Be3 -0.03209 -0.02859 -0.03233
Be4 0.03229 0.02383 0.03072
Be5 -0.03089 -0.02375 -0.03114
Be6 0.03183 0.01973 0.03246
Si1 0.11897 0.09946 0.10084
Si2 0.11658 0.10081 0.11324
Cl1 0.05968 0.17310 -0.02645
Cl2 -0.05753 -0.16967 0.02427
Cl3 -0.02656 0.02447 0.02372
Cl4 0.02228 -0.02108 -0.02364
Cl5 -0.03666 -0.03159 0.01666
Cl6 -0.02436 0.05218 0.06499
Cl7 0.07059 -0.23210 -0.01708
Cl8 -0.00047 0.13528 -0.11149
Cl9 0.05430 0.16726 -0.02641
Cl10 -0.05983 -0.15072 0.02774
Cl11 -0.02417 0.03137 0.02433
Cl12 0.02718 -0.02874 -0.02480
Cl13 -0.12059 -0.28419 -0.06574
Cl14 0.03558 0.04196 -0.02511
Cl15 -0.02114 0.04863 0.05816
Cl16 0.02111 0.02637 0.05201
Cl17 0.05751 0.16873 -0.02723
Cl18 -0.05924 -0.17062 0.02519
Cl19 -0.02495 0.02767 0.02243
Cl20 0.02492 -0.02627 -0.02303
Cl21 -0.12100 -0.28027 -0.06234
Cl22 0.00034 0.13978 -0.11584
Cl23 0.02780 -0.00500 0.01189
Cl24 0.02720 -0.00486 0.01099
Se1 -0.08946 0.17945 -0.02471

strain zz +1%
stress 0.2537 0.3292 0.9364 -0.0144 -0.0436 -0.0383
ε∞ 2.732904 2.672167 2.782862 0.008153 -0.016187 0.070128
Be1 0.01542 -0.03751 0.00130
Be2 -0.01387 0.03678 0.00332
Be3 0.01596 -0.03450 -0.00710
Be4 -0.01311 0.03183 -0.00245
Be5 0.01461 -0.03840 0.00163
Be6 -0.01646 0.03162 -0.00393
Si1 -0.07907 0.16278 0.00797
Si2 -0.07877 0.15484 -0.00042
Cl1 -0.00612 -0.06716 0.07668
Cl2 0.00579 0.07277 -0.07431
Cl3 0.05553 -0.04315 -0.07878
Cl4 -0.05561 0.04416 0.07503
Cl5 0.03874 0.01386 -0.03955
Cl6 0.09709 -0.08433 -0.21610
Cl7 -0.01317 0.03513 -0.00020
Cl8 0.00583 -0.13079 0.20662
Cl9 -0.00396 -0.06981 0.08142
Cl10 0.00623 0.06267 -0.07360
Cl11 0.05445 -0.04158 -0.07348
Cl12 -0.05731 0.04686 0.07511
Cl13 0.00810 0.03756 0.01755
Cl14 -0.04750 -0.02952 0.05191
Cl15 0.10367 -0.07252 -0.19052
Cl16 -0.05284 -0.04828 -0.19989
Cl17 -0.00546 -0.06739 0.07752
Cl18 0.00558 0.07184 -0.07647
Cl19 0.05589 -0.04113 -0.07544
Cl20 -0.05626 0.04477 0.07651
Cl21 0.00933 0.03590 0.01720
Cl22 0.00580 -0.13217 0.20316
Cl23 -0.03401 0.01573 -0.01469
Cl24 -0.03376 0.01529 -0.01528
Se1 0.06927 0.02385 0.16930

strain zz -1%
stress -0.2642 -0.3506 -1.0008 0.0183 0.0540 0.0417
ε∞ 2.757511 2.696330 2.794420 0.007757 -0.016933 0.070966
Be1 -0.01792 0.04426 -0.00196
Be2 0.01746 -0.04301 -0.00315
Be3 -0.01829 0.04127 0.00523
Be4 0.01612 -0.03788 0.00286
Be5 -0.01737 0.04534 -0.00164
Be6 0.01971 -0.03782 0.00494
Si1 0.08696 -0.17803 -0.00917
Si2 0.08411 -0.16772 -0.00011
Cl1 0.00578 0.07104 -0.08356
Cl2 -0.00554 -0.07702 0.08072
Cl3 -0.05819 0.04621 0.08532
Cl4 0.05785 -0.04662 -0.08125
Cl5 -0.03952 -0.01429 0.03942
Cl6 -0.10425 0.08958 0.22680
Cl7 0.01157 -0.03299 0.00134
Cl8 -0.00592 0.13974 -0.21618
Cl9 0.00269 0.07338 -0.08782
Cl10 -0.00529 -0.06743 0.08079
Cl11 -0.05639 0.04398 0.08018
Cl12 0.05966 -0.04955 -0.08124
Cl13 -0.00757 -0.03797 -0.01762
Cl14 0.04977 0.02971 -0.05490
Cl15 -0.11018 0.07632 0.19908
Cl16 0.05942 0.05436 0.21955
Cl17 0.00483 0.07107 -0.08392
Cl18 -0.00546 -0.07566 0.08314
Cl19 -0.05823 0.04377 0.08168
Cl20 0.05854 -0.04769 -0.08330
Cl21 -0.00892 -0.03521 -0.01669
Cl22 -0.00486 0.14104 -0.21310
Cl23 0.03251 -0.01583 0.01404
Cl24 0.03352 -0.01612 0.01369
Se1 -0.07658 -0.03023 -0.18313

strain yz +2%
stress 0.1107 -0.0371 -0.0610 0.7489 -0.0828 0.0144
ε∞ 2.745675 2.686197 2.790373 0.015395 -0.015650 0.070733
Be1 0.02791 0.05140 -0.08812
Be2 -0.02812 -0.03393 0.09622
Be3 0.02927 0.03394 -0.08787
Be4 -0.03219 -0.03711 0.08920
Be5 0.03057 0.04884 -0.09208
Be6 -0.02719 -0.03952 0.09412
Si1 -0.13661 -0.21442 0.34112
Si2 -0.14379 -0.23333 0.32386
Cl1 -0.02738 0.06142 -0.15890
Cl2 0.02803 -0.06385 0.15695
Cl3 0.03211 -0.05442 -0.09360
Cl4 -0.02841 0.04842 0.09040
Cl5 -0.02937 -0.02789 0.03146
Cl6 0.09125 -0.14366 -0.17820
Cl7 -0.02786 0.03352 0.06106
Cl8 -0.03116 0.25549 -0.29789
Cl9 -0.02966 0.06440 -0.15795
Cl10 0.02078 -0.05958 0.14497
Cl11 0.03924 -0.04997 -0.09026
Cl12 -0.03674 0.05084 0.09841
Cl13 0.06058 0.12914 0.10202
Cl14 0.06063 0.04489 -0.05155
Cl15 0.09355 -0.13084 -0.15568
Cl16 -0.04852 -0.08416 -0.09260
Cl17 -0.02772 0.06072 -0.15544
Cl18 0.02660 -0.06474 0.15951
Cl19 0.03202 -0.05090 -0.09180
Cl20 -0.03259 0.04672 0.09170
Cl21 0.05853 0.12446 0.09797
Cl22 -0.02981 0.26187 -0.30207
Cl23 0.01890 -0.02579 0.03739
Cl24 0.02518 -0.02733 0.03728
Se1 0.04198 0.02536 0.04037

strain yz -2%
stress -0.1230 -0.0060 0.0047 -0.7433 0.0846 -0.0173
ε∞ 2.745038 2.682923 2.787106 0.000681 -0.017383 0.070433
Be1 -0.03291 -0.04506 0.08132
Be2 0.03426 0.02835 -0.09113
Be3 -0.03445 -0.02804 0.08174
Be4 0.03814 0.03128 -0.08348
Be5 -0.03581 -0.04227 0.08630
Be6 0.03333 0.03335 -0.08712
Si1 0.14913 0.19280 -0.32554
Si2 0.15326 0.21367 -0.30642
Cl1 0.02841 -0.04941 0.15148
Cl2 -0.02916 0.05105 -0.15006
Cl3 -0.03497 0.05872 0.09960
Cl4 0.03035 -0.05260 -0.09569
Cl5 0.02678 0.02758 -0.03207
Cl6 -0.09769 0.15079 0.18987
Cl7 0.02569 -0.03430 -0.06327
Cl8 0.02785 -0.23379 0.27251
Cl9 0.02941 -0.05348 0.15141
Cl10 -0.02112 0.04700 -0.13817
Cl11 -0.04144 0.05424 0.09689
Cl12 0.03930 -0.05585 -0.10423
Cl13 -0.06272 -0.13698 -0.10418
Cl14 -0.05696 -0.04392 0.05018
Cl15 -0.09816 0.13722 0.16602
Cl16 0.05164 0.08991 0.10320
Cl17 0.02835 -0.04902 0.14843
Cl18 -0.02813 0.05234 -0.15221
Cl19 -0.03451 0.05487 0.09741
Cl20 0.03473 -0.05154 -0.09771
Cl21 -0.06047 -0.13104 -0.09929
Cl22 0.02781 -0.23985 0.27562
Cl23 -0.01974 0.02605 -0.03788
Cl24 -0.02458 0.02672 -0.03813
Se1 -0.04560 -0.02879 -0.04540

strain xz +2%
stress 0.1394 0.0063 -0.1106 -0.0861 0.5822 0.1175
ε∞ 2.743551 2.684551 2.787511 0.008130 -0.009813 0.069259
Be1 -0.03402 0.03764 0.04796
Be2 0.04301 -0.03631 -0.03862
Be3 -0.04429 0.04191 0.04176
Be4 0.03300 -0.03771 -0.04403
Be5 -0.03866 0.04232 0.03902
Be6 0.03354 -0.03839 -0.04251
Si1 0.18041 -0.14995 -0.17643
Si2 0.18505 -0.14307 -0.15191
Cl1 -0.00740 -0.02694 -0.01910
Cl2 0.00598 0.02977 0.01192
Cl3 -0.00635 0.03326 0.12291
Cl4 0.00203 -0.03041 -0.12611
Cl5 -0.11100 -0.03902 0.07706
Cl6 -0.14263 0.09945 0.22227
Cl7 0.03032 -0.02492 -0.02625
Cl8 0.05033 -0.02910 0.01231
Cl9 -0.00573 -0.03230 -0.00648
Cl10 0.00441 0.02198 0.01117
Cl11 0.00373 0.03787 0.12280
Cl12 0.00497 -0.04007 -0.12535
Cl13 0.05733 0.05865 0.02502
Cl14 0.11966 0.05678 -0.09579
Cl15 -0.14146 0.09290 0.21865
Cl16 -0.09639 -0.04640 -0.10688
Cl17 -0.00362 -0.03136 -0.00954
Cl18 0.00668 0.02718 0.01482
Cl19 0.00052 0.03378 0.12486
Cl20 0.00123 -0.03554 -0.12378
Cl21 0.05512 0.05975 0.03194
Cl22 0.05322 -0.02718 0.00677
Cl23 -0.14428 0.01982 -0.09049
Cl24 -0.15605 0.02143 -0.09767
Se1 0.06136 0.05420 0.14968

strain xz -2%
stress -0.1705 -0.0215 0.0840 0.0812 -0.5814 -0.1117
ε∞ 2.747484 2.684192 2.790021 0.007697 -0.023321 0.071882
Be1 0.03710 -0.03671 -0.04267
Be2 -0.04511 0.03570 0.03220
Be3 0.04765 -0.04085 -0.03699
Be4 -0.03533 0.03782 0.03799
Be5 0.04137 -0.04141 -0.03282
Be6 -0.03587 0.03823 0.03712
Si1 -0.17687 0.14366 0.16171
Si2 -0.18466 0.13818 0.13588
Cl1 0.00682 0.02834 0.01868
Cl2 -0.00571 -0.03177 -0.01150
Cl3 -0.00175 -0.02875 -0.12127
Cl4 0.00544 0.02652 0.12477
Cl5 0.10041 0.03436 -0.07492
Cl6 0.13604 -0.09147 -0.20933
Cl7 -0.02957 0.02634 0.02726
Cl8 -0.05188 0.02952 -0.01112
Cl9 0.00490 0.03381 0.00642
Cl10 -0.00337 -0.02421 -0.01024
Cl11 -0.01119 -0.03419 -0.12102
Cl12 0.00245 0.03590 0.12422
Cl13 -0.05761 -0.05977 -0.02441
Cl14 -0.11052 -0.05136 0.08856
Cl15 0.13412 -0.08533 -0.20502
Cl16 0.10177 0.05122 0.12351
Cl17 0.00295 0.03304 0.00911
Cl18 -0.00670 -0.02881 -0.01431
Cl19 -0.00817 -0.02960 -0.12369
Cl20 0.00638 0.03109 0.12212
Cl21 -0.05542 -0.05988 -0.03028
Cl22 -0.05383 0.02756 -0.00679
Cl23 0.14947 -0.02238 0.09039
Cl24 0.16446 -0.02493 0.09735
Se1 -0.06774 -0.05986 -0.16092

strain xy +2%
stress -0.1486 0.3119 -0.0884 0.0116 0.1128 0.5686
ε∞ 2.748481 2.687333 2.789053 0.007577 -0.017467 0.076375
Be1 0.04906 0.05972 0.05361
Be2 -0.03296 -0.04363 -0.04172
Be3 0.04876 0.05225 0.04463
Be4 -0.04182 -0.05053 -0.06151
Be5 0.04315 0.05418 0.05068
Be6 -0.04290 -0.04583 -0.05249
Si1 -0.13997 -0.22253 -0.14632
Si2 -0.14343 -0.21546 -0.14216
Cl1 -0.08260 -0.12181 -0.02352
Cl2 0.07765 0.10989 0.02496
Cl3 -0.10163 0.06350 0.02846
Cl4 0.09773 -0.06074 -0.03223
Cl5 0.08668 0.06270 -0.03906
Cl6 -0.09083 0.06376 0.09696
Cl7 0.11695 -0.13456 -0.02641
Cl8 -0.04039 0.00331 -0.02871
Cl9 -0.08640 -0.11163 -0.02922
Cl10 0.06391 0.10845 0.02169
Cl11 -0.10609 0.06672 0.04300
Cl12 0.10297 -0.07069 -0.03376
Cl13 0.15024 0.23528 0.05779
Cl14 -0.08560 -0.06554 0.04748
Cl15 -0.08902 0.05682 0.08993
Cl16 -0.04888 -0.04221 -0.04856
Cl17 -0.08174 -0.11560 -0.02375
Cl18 0.08031 0.11395 0.02714
Cl19 -0.10211 0.06320 0.03226
Cl20 0.10421 -0.06736 -0.03176
Cl21 0.15328 0.23860 0.05728
Cl22 -0.03853 0.00074 -0.02932
Cl23 0.12068 -0.08179 0.02170
Cl24 0.12312 -0.08036 0.02606
Se1 -0.06379 0.17722 0.06687

strain xy -2%
stress 0.1199 -0.3409 0.0714 -0.0203 -0.1166 -0.5794
ε∞ 2.742599 2.681554 2.788299 0.008238 -0.015590 0.064849
Be1 -0.05205 -0.06681 -0.05626
Be2 0.03731 0.05082 0.04239
Be3 -0.05089 -0.05921 -0.04703
Be4 0.04537 0.05850 0.06273
Be5 -0.04644 -0.06110 -0.05169
Be6 0.04627 0.05345 0.05461
Si1 0.14723 0.23965 0.14747
Si2 0.14863 0.23307 0.14302
Cl1 0.08644 0.12921 0.02634
Cl2 -0.08160 -0.11711 -0.02774
Cl3 0.09786 -0.06408 -0.02824
Cl4 -0.09450 0.06157 0.03269
Cl5 -0.09594 -0.06373 0.04212
Cl6 0.08927 -0.06436 -0.09423
Cl7 -0.11187 0.12131 0.02559
Cl8 0.03987 -0.00418 0.02923
Cl9 0.08951 0.11810 0.03232
Cl10 -0.06784 -0.11470 -0.02348
Cl11 0.10237 -0.06690 -0.04220
Cl12 -0.09923 0.07102 0.03337
Cl13 -0.15863 -0.25352 -0.06413
Cl14 0.09154 0.06841 -0.05327
Cl15 0.08890 -0.05762 -0.08653
Cl16 0.05187 0.04316 0.05348
Cl17 0.08525 0.12279 0.02647
Cl18 -0.08432 -0.12100 -0.02977
Cl19 0.09856 -0.06345 -0.03240
Cl20 -0.10057 0.06764 0.03132
Cl21 -0.16195 -0.25657 -0.06286
Cl22 0.03850 -0.00180 0.02918
Cl23 -0.11691 0.08303 -0.02017
Cl24 -0.11842 0.08125 -0.02512
Se1 0.05642 -0.16684 -0.06719
```

For the strain xx, ε∞ xx has the slope (2.737974 − 2.752617)/0.02 = -0.7321. The slope of the inverse is −ε∞⁻¹ (slope) ε∞⁻¹. Here and for the indices, ε∞ is the unstrained one of the permittivity's run, from a mesh of 3×2×2, whose xx, yy, zz, yz, xz and xy are 2.7500, 2.6887, 2.7892, 0.0082, -0.0165, 0.0725. With the light's pairs xx, yy, zz, yz, xz and xy as rows and the strains as columns, and averaged over the symmetry, p with the atoms held is:

```
 0.098   0.175   0.163  -0.002   0.012  -0.017
 0.186   0.110   0.167  -0.011  -0.002  -0.018
 0.175   0.176   0.074  -0.010   0.008  -0.002
 0.009  -0.008  -0.003  -0.049   0.000   0.002
 0.010   0.002  -0.003  -0.004  -0.044   0.006
-0.019  -0.008  -0.003  -0.001   0.009  -0.038
```

The strain's forces shift the atoms by the inverse of the force constants times those forces, and the Raman tensors turn the shifts into a further change of ε∞, 4π/V times their product. That adds:

```
 0.260   0.120   0.125  -0.003  -0.018   0.004
 0.107   0.255   0.110   0.006  -0.011   0.005
 0.101   0.094   0.200   0.004  -0.030   0.006
-0.006  -0.010  -0.005   0.063   0.000  -0.010
-0.023  -0.006  -0.028   0.004   0.059  -0.003
-0.002  -0.002  -0.006  -0.008  -0.005   0.073
```

So the whole tensor is:

```
 0.358   0.295   0.288  -0.005  -0.006  -0.013
 0.293   0.365   0.278  -0.005  -0.013  -0.013
 0.276   0.270   0.274  -0.006  -0.022   0.004
 0.004  -0.018  -0.009   0.014   0.000  -0.008
-0.012  -0.004  -0.031   0.000   0.015   0.003
-0.021  -0.010  -0.009  -0.009   0.004   0.035
```

The strain yy was repeated from a mesh of 5×3×2, which returned these values of ε∞ for its two senses:

```
2.736828 2.680615 2.775502 0.008678 -0.016517 0.072352
2.763312 2.696835 2.802915 0.007567 -0.016618 0.072454
```

Its largest entry is p₂₂ = 0.365. The tests of the frequencies move the ions' part by up to 0.0001, and the Raman tensors' error by up to 0.0011. That repeat moves its column by up to 0.0028. In quadrature, and rounded up, that is ±0.003. The cutoff and the size of the strains weren't tested.

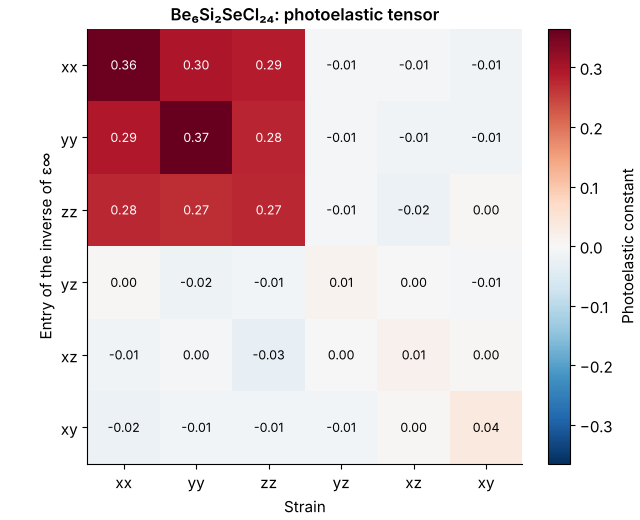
The photoelastic constants of polymorph F2 of Be6Si2SeCl24, with the atoms free: the change of each entry of the inverse of ε∞ for each strain.

The same stresses and forces give the elastic constants in GPa, with the atoms free:

```
19.3   5.5   9.2   2.4   2.5  -0.4
 5.5  17.2   5.0  -1.1  -0.2   1.9
 9.2   5.0  36.4   3.5   8.0   2.0
 2.4  -1.1   3.5   6.5   2.1   0.0
 2.5  -0.2   8.0   2.1   9.9   2.4
-0.4   1.9   2.0   0.0   2.4   6.3
```

Their inverse gives the strains for a pressure of 1 GPa as -3.4445, -4.1837, -1.8499, 0.9809, 1.8204, 0.8865%. Through p, ε∞ then changes by 0.22853, 0.22289 and 0.20468 along x, y and z, and over 2n that is 0.06890, 0.06797 and 0.06128 in the index for each GPa.

Sound bends light in proportion to n⁶p²/ρv³. The density ρ is 2165 kg/m³, and the speed v of a compression along each axis, taken as √(C/ρ) with that axis's own constant, is 2989, 2822 and 4101 m/s. With the light's polarisation as rows and the sound's direction as columns, the figures in 10⁻¹⁵ s³/kg are:

```
46.09  37.22  11.52
28.85  53.22  10.04
28.62  32.46  10.90
```

That leaves out the coupling to shear waves along an axis of low symmetry.

The error bars are numerical, and rounded up. They leave out the functional's own error, which is usually the larger, and all effects of temperature.

These are this log's own runs. The modes and the unstrained crystal's tensors are from those of the earlier logs, whose wall times name their builds.

```
Our DFT code, r²SCAN+rVV10, the stress and forces of a strained cell: 33 atoms (P1 at rest), 5×3×2 k-points, 500 eV, 12 s (median of 12 runs) on one NVIDIA H100 GPU
Our DFT code, r²SCAN, ε∞ of a strained cell: 33 atoms (P1 at rest), 3×2×2 k-points, 500 eV, 35 s (median of 12 runs) on one NVIDIA H100 GPU; the unmoved cell's ε∞ took 4 s, but in a newer build
Our DFT code, r²SCAN, ε∞ of a strained cell, from a finer mesh: 33 atoms (P1 at rest), 5×3×2 k-points, 500 eV, 78 s (median of 2 runs) on one NVIDIA H100 GPU
```
